# Band edges against the vacuum: TaVCu18As3PO24, polymorph S51

The nominal charges in TaVCu18As3PO24 are Ta +5, V +5, Cu +1, As +5, P +5 and O -2.

## Set-up

The slabs are cut from polymorph S51, as DFT relaxed it. The slabs are those of the surface energies, with the same indices.

A crystal's levels have no zero of their own, so a slab ties them to the vacuum. A thin slab's own levels are moved by its faces and by confinement, so the crystal's edges are carried into it instead, by the potential at the cores of the atoms in its middle. The ionisation energy runs from the valence top to the vacuum, and the electron affinity from the conduction bottom. Both depend on the face, through its dipole.

## The crystal

In r²SCAN+rVV10 on a 3×3×3 mesh, VASP printed the potential at each atom's core, and the levels at the k-points of the two edges:

```
 average (electrostatic) potential at core
       1-120.3699       2-120.5587       3-120.4817       4-120.7720       5-120.7356
       6-120.9907       7-121.1117       8-121.0016       9-120.6637      10-120.4443
      11-121.0996      12-120.4883      13-120.8634      14-120.6456      15-120.7053
      16-120.6657      17-120.6019      18-120.6431      19-120.5047      20-120.5344
      21-120.5857      22-120.9334      23-120.6079      24-120.8026      25-135.7999
      26-103.3713      27 -59.0924      28 -59.3214      29 -59.0457      30 -59.3251
      31 -58.9256      32 -59.0282      33 -59.2986      34 -59.0811      35 -59.2889
      36 -59.3980      37 -59.0429      38 -58.9579      39 -59.4010      40 -59.3021
      41 -59.3396      42 -59.1111      43 -58.9626      44 -58.8902      45 -39.6852
      46 -39.5889      47 -39.5168      48 -96.6352

 k-point     1 :       0.0000    0.0000    0.0000
  band No.  band energies     occupation 
    207       4.7039      2.00000
    208       4.8227      2.00000
    209       4.9143      2.00000
    210       5.4985      0.00000
    211       5.9828      0.00000
    212       6.1483      0.00000
```

The highest filled level is 4.914 eV and the lowest empty one 5.498, on the crystal's own zero. The band structure of this state, which has more k-points and is given with its DFT results, found its top 0.000 eV above the mesh's, so at 4.914 eV, and a gap of 0.584.

## The (0 1 −1) face

The slab has 96 atoms in 2 repeats of the crystal, and as cut is 14.6 Å thick. No thicker one was run in DFT.

This is VASP's electrostatic energy of an electron, averaged over planes, on the slab's own zero. Each pair is a height above the slab's middle in Å and the energy in eV.

```
−14.26 5.482; −13.76 5.482; −13.26 5.482; −12.76 5.482; −12.26 5.482; −11.76 5.482; −11.26 5.482; −10.76 5.481; −10.26 5.481; −9.76 5.479; −9.26 5.474; −8.76 5.450; −8.26 5.318; −7.76 4.513; −7.26 1.251; −6.76 −0.765; −6.26 −1.185; −5.76 −3.372; −5.26 −4.456; −4.76 −7.742; −4.26 −4.355; −3.76 −2.713; −3.26 −3.606; −2.76 −6.259; −2.26 −7.549; −1.76 −5.556; −1.26 −3.587; −0.76 −3.508; −0.26 −6.254; 0.24 −7.274; 0.74 −3.741; 1.24 −4.042; 1.74 −6.326; 2.24 −8.376; 2.74 −4.927; 3.24 −3.504; 3.74 −4.531; 4.24 −6.530; 4.74 −7.057; 5.24 −6.409; 5.74 −5.533; 6.24 −3.882; 6.74 −2.548; 7.24 −1.380; 7.74 2.706; 8.24 3.827; 8.74 4.015; 9.24 4.048; 9.74 4.054; 10.24 4.055; 10.74 4.054; 11.24 4.054; 11.74 4.053; 12.24 4.053; 12.74 4.053; 13.24 4.052; 13.74 4.052; 14.24 4.052
```

The vacuum level, read 1.5 Å from the cell's edge, is 5.482 eV below the slab and 4.052 above it. It changes by 0.001 eV over the next 0.7 Å inward.

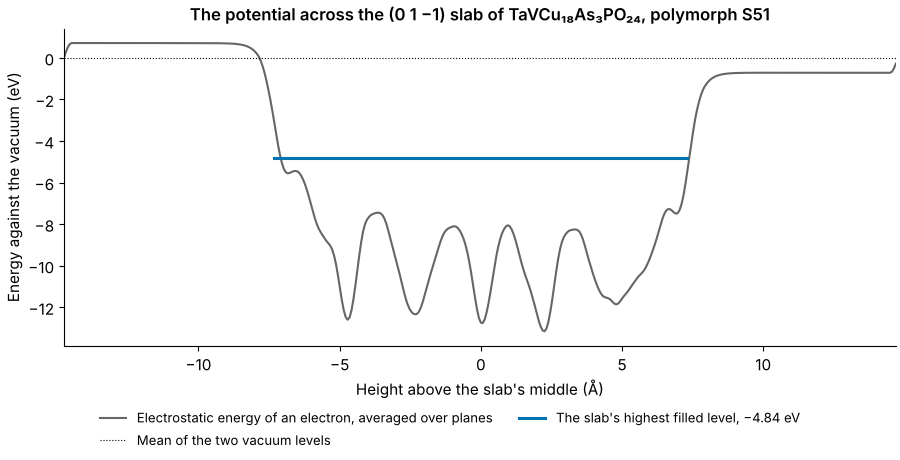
The potential across the (0 1 −1) slab in r²SCAN+rVV10, with the slab's own highest filled level. The step at the cell's edge is the dipole correction.

VASP printed the potential at each atom's core, and the levels at the k-points of the slab's highest filled one and its lowest empty one:

```
 average (electrostatic) potential at core
       1-124.6219       2-124.4657       3-124.6391       4-125.2589       5-125.6304
       6-125.3347       7-124.9436       8-125.1271       9-125.4920      10-125.5143
      11-125.2126      12-125.7634      13-125.5821      14-125.5911      15-125.3786
      16-125.5261      17-125.6210      18-125.8383      19-125.7159      20-125.7525
      21-126.3264      22-126.1534      23-126.0257      24-126.0087      25-125.5891
      26-125.9050      27-126.4414      28-126.4008      29-126.4360      30-126.6512
      31-126.1835      32-126.2292      33-126.2736      34-126.2438      35-126.0913
      36-126.5580      37-126.3021      38-126.2820      39-126.4572      40-126.3521
      41-126.2338      42-126.4116      43-126.5114      44-126.4567      45-126.7745
      46-126.8125      47-125.6771      48-125.9832      49-140.3496      50-141.3180
      51-108.4734      52-109.1584      53 -64.2736      54 -63.7634      55 -63.9044
      56 -63.9264      57 -64.3594      58 -63.6653      59 -63.9326      60 -64.1940
      61 -63.9484      62 -64.4088      63 -63.9679      64 -64.4679      65 -64.3121
      66 -64.4932      67 -64.0989      68 -64.6133      69 -64.5184      70 -64.3347
      71 -64.5492      72 -64.5262      73 -64.5054      74 -64.7137      75 -64.9991
      76 -64.5298      77 -64.6877      78 -65.1647      79 -64.6204      80 -65.0505
      81 -65.0097      82 -65.0167      83 -65.2865      84 -65.1404      85 -64.9464
      86 -65.3408      87 -65.3952      88 -65.3363      89 -43.7283      90 -44.3198
      91 -44.9106      92 -44.9435      93 -45.2656      94 -45.2879      95-101.6899
      96-102.4326

 k-point     1 :       0.0000    0.0000    0.0000
  band No.  band energies     occupation 
    416      -0.3071      2.00000
    417      -0.1925      2.00000
    418      -0.0709      1.88212
    419      -0.0228      0.48017
    420       0.2022      0.00000
    421       0.3657      0.00000
```

The potential at each atom's core, in eV, is compared with that at the same site of the crystal. The atoms marked as inner give the shift between the two zeros, and the others show how far the face's influence reaches.

| Atom | Height (Å) | In the slab | In the crystal | Shift | Inner |
| --- | --- | --- | --- | --- | --- |
| O 1 | −7.27 | −124.622 | −120.803 | −3.819 |  |
| O 2 | −7.01 | −124.466 | −120.643 | −3.823 |  |
| Cu 53 | −6.88 | −64.274 | −59.111 | −5.163 |  |
| O 3 | −6.79 | −124.639 | −120.505 | −4.134 |  |
| As 89 | −6.37 | −43.728 | −39.517 | −4.211 |  |
| Cu 54 | −6.24 | −63.763 | −59.046 | −4.718 |  |
| O 4 | −6.19 | −125.259 | −120.933 | −4.325 |  |
| O 5 | −5.66 | −125.630 | −120.863 | −4.767 |  |
| Cu 55 | −5.64 | −63.904 | −58.926 | −4.979 |  |
| Cu 56 | −5.45 | −63.926 | −59.092 | −4.834 |  |
| P 49 | −5.44 | −140.350 | −135.800 | −4.550 |  |
| O 6 | −5.06 | −125.335 | −121.002 | −4.333 |  |
| O 8 | −4.74 | −125.127 | −120.664 | −4.463 |  |
| O 7 | −4.73 | −124.944 | −120.488 | −4.455 |  |
| Cu 57 | −4.73 | −64.359 | −59.325 | −5.034 |  |
| Cu 58 | −4.70 | −63.665 | −58.958 | −4.707 |  |
| O 10 | −4.68 | −125.514 | −120.559 | −4.956 |  |
| Cu 59 | −4.67 | −63.933 | −59.081 | −4.852 |  |
| O 9 | −4.66 | −125.492 | −120.482 | −5.010 |  |
| O 11 | −4.51 | −125.213 | −120.705 | −4.507 |  |
| As 90 | −4.09 | −44.320 | −39.589 | −4.731 |  |
| O 12 | −3.97 | −125.763 | −120.991 | −4.773 |  |
| Cu 60 | −3.86 | −64.194 | −59.289 | −4.905 |  |
| Cu 61 | −3.55 | −63.948 | −59.043 | −4.905 |  |
| Cu 62 | −3.28 | −64.409 | −59.299 | −5.110 |  |
| V 51 | −3.03 | −108.473 | −103.371 | −5.102 |  |
| O 13 | −3.00 | −125.582 | −120.586 | −4.996 |  |
| O 14 | −2.84 | −125.591 | −120.666 | −4.925 |  |
| O 15 | −2.49 | −125.379 | −120.602 | −4.777 | yes |
| Cu 63 | −2.41 | −63.968 | −58.890 | −5.078 | yes |
| Cu 64 | −2.41 | −64.468 | −59.398 | −5.070 | yes |
| O 16 | −2.39 | −125.526 | −120.444 | −5.082 | yes |
| O 17 | −2.38 | −125.621 | −120.534 | −5.087 | yes |
| Cu 65 | −2.33 | −64.312 | −59.302 | −5.010 | yes |
| O 18 | −2.27 | −125.838 | −120.772 | −5.066 | yes |
| O 19 | −1.92 | −125.716 | −120.608 | −5.108 | yes |
| O 20 | −1.77 | −125.752 | −120.646 | −5.107 | yes |
| Ta 95 | −1.72 | −101.690 | −96.635 | −5.055 | yes |
| Cu 66 | −1.52 | −64.493 | −59.340 | −5.154 | yes |
| Cu 67 | −1.24 | −64.099 | −58.963 | −5.136 | yes |
| Cu 68 | −0.99 | −64.613 | −59.401 | −5.212 | yes |
| O 21 | −0.74 | −126.326 | −121.100 | −5.227 | yes |
| As 91 | −0.70 | −44.911 | −39.685 | −5.225 | yes |
| O 22 | −0.33 | −126.153 | −120.803 | −5.351 | yes |
| O 23 | −0.09 | −126.026 | −120.736 | −5.290 | yes |
| Cu 69 | −0.08 | −64.518 | −59.111 | −5.407 | yes |
| Cu 70 | −0.05 | −64.335 | −59.028 | −5.306 | yes |
| O 24 | 0.02 | −126.009 | −120.643 | −5.366 | yes |
| Cu 71 | 0.05 | −64.549 | −59.321 | −5.228 | yes |
| O 25 | 0.07 | −125.589 | −120.370 | −5.219 | yes |
| O 26 | 0.16 | −125.905 | −120.505 | −5.400 | yes |
| O 27 | 0.33 | −126.441 | −121.112 | −5.330 | yes |
| As 92 | 0.66 | −44.944 | −39.517 | −5.427 | yes |
| O 28 | 0.66 | −126.401 | −120.933 | −5.467 | yes |
| Cu 72 | 0.84 | −64.526 | −59.046 | −5.481 | yes |
| Cu 73 | 1.17 | −64.505 | −58.926 | −5.580 | yes |
| Cu 74 | 1.44 | −64.714 | −59.092 | −5.621 | yes |
| O 29 | 1.59 | −126.436 | −120.863 | −5.573 | yes |
| P 50 | 1.59 | −141.318 | −135.800 | −5.518 | yes |
| O 30 | 1.88 | −126.651 | −121.002 | −5.650 | yes |
| O 31 | 2.16 | −126.183 | −120.488 | −5.695 | yes |
| Cu 75 | 2.22 | −64.999 | −59.325 | −5.674 | yes |
| Cu 76 | 2.23 | −64.530 | −58.958 | −5.572 | yes |
| O 32 | 2.26 | −126.229 | −120.664 | −5.566 | yes |
| O 33 | 2.30 | −126.274 | −120.482 | −5.792 | yes |
| Cu 77 | 2.31 | −64.688 | −59.081 | −5.607 | yes |
| O 34 | 2.33 | −126.244 | −120.559 | −5.685 | yes |
| O 35 | 2.51 | −126.091 | −120.705 | −5.386 | yes |
| As 93 | 2.90 | −45.266 | −39.589 | −5.677 |  |
| O 36 | 3.00 | −126.558 | −120.991 | −5.567 |  |
| Cu 78 | 3.16 | −65.165 | −59.289 | −5.876 |  |
| Cu 79 | 3.40 | −64.620 | −59.043 | −5.578 |  |
| Cu 80 | 3.69 | −65.050 | −59.299 | −5.752 |  |
| V 52 | 3.95 | −109.158 | −103.371 | −5.787 |  |
| O 37 | 4.00 | −126.302 | −120.586 | −5.716 |  |
| O 38 | 4.10 | −126.282 | −120.666 | −5.616 |  |
| Cu 82 | 4.46 | −65.017 | −59.398 | −5.619 |  |
| O 39 | 4.48 | −126.457 | −120.602 | −5.855 |  |
| O 41 | 4.54 | −126.234 | −120.534 | −5.699 |  |
| Cu 83 | 4.61 | −65.287 | −59.302 | −5.984 |  |
| Cu 81 | 4.70 | −65.010 | −58.890 | −6.119 |  |
| O 42 | 4.71 | −126.412 | −120.772 | −5.640 |  |
| O 40 | 5.01 | −126.352 | −120.444 | −5.908 |  |
| O 43 | 5.07 | −126.511 | −120.608 | −5.903 |  |
| Ta 96 | 5.44 | −102.433 | −96.635 | −5.797 |  |
| O 44 | 5.51 | −126.457 | −120.646 | −5.811 |  |
| Cu 84 | 5.55 | −65.140 | −59.340 | −5.801 |  |
| Cu 85 | 5.62 | −64.946 | −58.963 | −5.984 |  |
| Cu 86 | 6.07 | −65.341 | −59.401 | −5.940 |  |
| O 45 | 6.22 | −126.775 | −121.100 | −5.675 |  |
| As 94 | 6.32 | −45.288 | −39.685 | −5.603 |  |
| Cu 87 | 6.37 | −65.395 | −59.028 | −6.367 |  |
| Cu 88 | 6.99 | −65.336 | −59.321 | −6.015 |  |
| O 46 | 7.01 | −126.812 | −120.736 | −6.077 |  |
| O 47 | 7.05 | −125.677 | −120.370 | −5.307 |  |
| O 48 | 7.28 | −125.983 | −121.112 | −4.871 |  |

The 40 inner atoms' mean shift is −5.340 eV, with a scatter of 0.082 about a slope that, if it went on, would drop 0.97 eV from the middle to a side.

No band edges are taken from this face, since its two sides differ, and its middle holds a field of about 0.1 V/Å, in a slab 15 Å thick. Its own highest filled level lies 5.55 and 4.12 eV under the vacuum below and above.

## Limits

The faces are clean and in vacuum. Water, adsorbates or another termination add dipoles, which would move these levels. Spin–orbit coupling is left out, and would move an edge that lies on a heavy element. (0 1 −1) gives no band edges, since its two sides differ, and its middle holds a field of about 0.1 V/Å, in a slab 15 Å thick.
